# Inelastic neutron scattering: LiGaPdI4, polymorph F3

The nominal charges in LiGaPdI4 are Li +1, Ga +1, Pd +2 and I -1.

The phonons here are calculated in the learned interatomic potential that was used for the structure search.

A neutron that creates a phonon loses that phonon's energy, so the scattering at each momentum transfer Q maps the spectrum. For one mode of angular frequency ω and eigenvector e, the strength is |Σ b·exp(−Q·U·Q/2)·(Q·e)/√m|²·(n + 1)·ħ/(2ω). Σ runs over the primitive cell's N atoms, b is the natural element's coherent scattering length in pymatgen's table, U the atom's mean square displacement, m its mass and n the mode's occupation. The dynamical matrix is taken at Q with the atoms' positions in its phases, so e already holds the phase factor through which the atoms interfere. S(Q, E) is the sum of the strengths in an energy bin, averaged over the directions of Q, and divided by N and by the bin's width. Modes under 0.1 THz are left out.

Polymorph F3's values are those of ordering F3-1 (P1, 28 atoms) alone. It stands for 100% of the weight at 300 K, which is its own and that of any other orderings that weren't calculated and are assigned to it. It is periodic, so disorder among the sites isn't included.

## Polymorph F3

The phonons are the learned potential's, from a supercell of 1456 atoms. In each of 40 shells of Q, 0.25 1/Å thick, 100 vectors were drawn at random. The table gives S(Q, E) in thousandths of fm² per meV and atom, averaged over ranges of Q in 1/Å. Empty rows are skipped. Below the optical modes the scattering comes from few of the vectors, and is the least sure. Warming fills the low modes, but its thermal factor also weakens every one-phonon line, so the warm spectrum can lie under the cold one at high energies.

| Energy (meV) | 20 K, Q 0 to 2 | 20 K, Q 2 to 4 | 20 K, Q 4 to 6 | 20 K, Q 6 to 8 | 20 K, Q 8 to 10 | 300 K, Q 2 to 10 |
| --- | --- | --- | --- | --- | --- | --- |
| 0.0 to 0.9 | 3.1 | 33.0 | 14.9 | 39.4 | 38.7 | 200.1 |
| 0.9 to 1.8 | 3.6 | 28.4 | 69.6 | 117.2 | 210.3 | 434.9 |
| 1.8 to 2.7 | 4.6 | 43.5 | 92.4 | 155.5 | 228.2 | 463.4 |
| 2.7 to 3.7 | 5.8 | 46.7 | 113.4 | 228.7 | 327.8 | 511.3 |
| 3.7 to 4.6 | 6.3 | 54.9 | 138.2 | 249.8 | 372.3 | 486.8 |
| 4.6 to 5.5 | 8.2 | 78.3 | 181.3 | 350.3 | 488.5 | 565.4 |
| 5.5 to 6.4 | 7.7 | 71.6 | 177.0 | 319.3 | 494.0 | 481.5 |
| 6.4 to 7.3 | 7.0 | 60.7 | 150.5 | 282.1 | 430.7 | 370.4 |
| 7.3 to 8.2 | 5.0 | 52.9 | 133.8 | 247.0 | 361.2 | 293.6 |
| 8.2 to 9.1 | 4.8 | 46.7 | 120.3 | 219.2 | 321.7 | 237.1 |
| 9.1 to 10.0 | 2.6 | 27.6 | 74.9 | 137.2 | 198.9 | 138.3 |
| 10.0 to 11.0 | 1.8 | 16.8 | 43.7 | 72.5 | 127.4 | 73.8 |
| 11.0 to 11.9 | 3.1 | 19.4 | 54.2 | 93.0 | 142.1 | 84.4 |
| 11.9 to 12.8 | 3.7 | 27.1 | 71.5 | 122.1 | 189.8 | 113.3 |
| 12.8 to 13.7 | 1.8 | 11.5 | 28.7 | 47.4 | 74.0 | 41.0 |
| 13.7 to 14.6 | 1.1 | 9.0 | 22.3 | 38.3 | 60.3 | 32.6 |
| 14.6 to 15.5 | 2.1 | 13.6 | 36.1 | 62.5 | 95.8 | 52.6 |
| 16.4 to 17.3 | 2.1 | 16.9 | 43.0 | 79.4 | 123.4 | 55.0 |
| 17.3 to 18.3 | 0.0 | 0.1 | 0.3 | 0.2 | 0.8 | 0.3 |
| 18.3 to 19.2 | 2.0 | 11.1 | 28.5 | 52.8 | 80.5 | 35.6 |
| 19.2 to 20.1 | 1.5 | 7.8 | 19.5 | 34.5 | 48.6 | 21.1 |
| 20.1 to 21.0 | 0.5 | 3.4 | 7.1 | 10.1 | 11.2 | 5.0 |
| 21.0 to 21.9 | 1.2 | 5.5 | 12.3 | 22.6 | 32.1 | 12.4 |
| 21.9 to 22.8 | 2.1 | 10.5 | 25.9 | 47.6 | 69.5 | 27.0 |
| 22.8 to 23.7 | 1.9 | 11.8 | 28.1 | 43.8 | 56.3 | 21.0 |
| 23.7 to 24.6 | 1.0 | 5.9 | 14.0 | 22.7 | 27.0 | 8.9 |
| 24.6 to 25.6 | 1.4 | 8.9 | 22.0 | 33.2 | 42.8 | 14.6 |
| 25.6 to 26.5 | 0.6 | 4.4 | 9.3 | 12.8 | 19.0 | 6.6 |
| 26.5 to 27.4 | 1.6 | 7.6 | 20.7 | 35.6 | 48.2 | 17.5 |
| 27.4 to 28.3 | 1.9 | 7.8 | 22.2 | 39.9 | 55.8 | 20.3 |
| 28.3 to 29.2 | 1.2 | 4.9 | 14.4 | 22.8 | 32.8 | 11.8 |
| 29.2 to 30.1 | 2.7 | 10.8 | 30.0 | 53.1 | 77.2 | 26.6 |
| 30.1 to 31.0 | 2.0 | 10.1 | 25.7 | 46.5 | 65.2 | 22.6 |
| 31.0 to 31.9 | 0.5 | 3.4 | 8.2 | 16.6 | 19.6 | 6.9 |
| 31.9 to 32.9 | 0.4 | 2.0 | 5.1 | 8.1 | 10.5 | 3.5 |
| 32.9 to 33.8 | 0.4 | 2.4 | 5.0 | 7.5 | 10.8 | 3.4 |
| 33.8 to 34.7 | 0.2 | 1.5 | 3.4 | 4.2 | 5.7 | 1.9 |
| 34.7 to 35.6 | 0.0 | 0.2 | 0.4 | 0.8 | 0.6 | 0.2 |

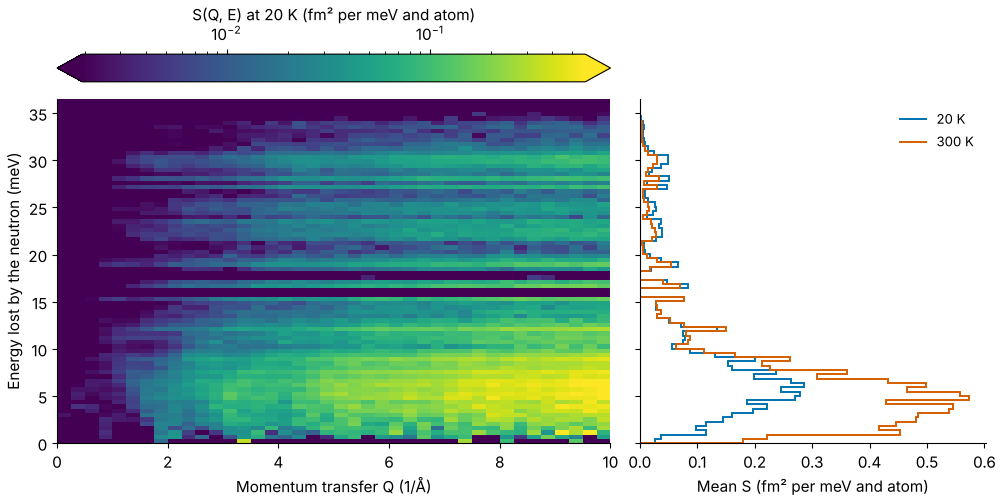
The coherent one-phonon scattering by a powder of F3 at 20 K (left, on a logarithmic scale), and its mean over Q from 2 to 10 1/Å at two temperatures (right). The speckle comes from sampling 100 vectors in each shell of Q.

These are the peaks of the mean spectrum at 20 K. A peak is a bin, 0.46 meV wide, that stands over three combined standard errors above the dip between it and any higher one. The search starts after the first bin that lies wholly above 0.1 THz, and at most the ten highest are listed.

| Energy (meV) | THz | S (fm² per meV and atom) | Standard error of S over ten batches of directions |
| --- | --- | --- | --- |
| 3.9 | 0.94 | 0.2209 | ±0.0077 |
| 5.2 | 1.27 | 0.2792 | ±0.0070 |
| 6.2 | 1.49 | 0.2850 | ±0.0050 |
| 7.5 | 1.82 | 0.2373 | ±0.0038 |
| 8.9 | 2.15 | 0.2000 | ±0.0024 |
| 12.1 | 2.92 | 0.1339 | ±0.0027 |
| 15.3 | 3.70 | 0.0764 | ±0.0019 |
| 16.7 | 4.03 | 0.0833 | ±0.0008 |
| 18.9 | 4.58 | 0.0663 | ±0.0012 |
| 28.1 | 6.78 | 0.0507 | ±0.0013 |

## Limits

As a test, six supercells were drawn from the harmonic phonons' own distribution of displacements, with zero-point motion. This is the rms force that the harmonic constants miss in them, as a share of the whole, at the first of 100, 300 and 600 K where it passes 40%. The test's supercell is smaller than the phonons', and has harmonic constants of its own. A large share need not shift an element's mean frequency much.

| T (K) | All atoms of F3 | Li | Ga | Pd | I |
| --- | --- | --- | --- | --- | --- |
| 300 | 36% | 55% | 32% | 30% | 37% |
| 600 | 51% | 70% | 52% | 40% | 50% |

The bars cover the sampling alone. Incoherent scattering, absorption, scattering by several phonons and the modes' widths are left out, as is which Q and E an instrument can reach. In F3 51% of the rms force at 600 K isn't harmonic, so its values at that temperature and above are rough. For Li in F3 55% of the rms force isn't harmonic at 300 K, so that element's motion is rough from there. No separate long-range electric term is added to the phonons, so the splitting of longitudinal from transverse optical modes is missing at Γ and rough near it.
